# Thermal conductivity of the lattice: MgGa2Ge20, polymorph F1

The DFT runs are in VASP (r²SCAN+rVV10).

MgGa2Ge20 is treated as an alloy, with no charges.

The phonons here are calculated in the learned interatomic potential that was used for the structure search.

Phonons carry heat in two ways. Each mode travels as a particle until it is scattered, which gives κ = Σ c·v·v·τ/V from its heat capacity c, group velocity v and lifetime τ. Where branches lie closer together than their widths, heat also passes between them like a wave. That second part, the coherence, comes from the terms of the Green–Kubo formula that join two different branches at one wave vector, each weighted by a Lorentzian of their difference in frequency with the sum of their widths. It is negligible in simple crystals, but its share grows with temperature, and it can dominate in large or soft cells. Both need the modes' widths, and so the cubic part of the energy.

Polymorph F1's values are those of ordering F1-1 (R3m, 23 atoms) alone. It stands for 98% of the weight at 300 K, which is its own and that of any other orderings that weren't calculated and are assigned to it. It is periodic, so disorder among the sites isn't included.

## Polymorph F1

The structure (23 atoms in the primitive cell) is at rest in the potential, and its harmonic constants come from a supercell of 2139 atoms.

### How anharmonic it is

Six supercells were drawn at each temperature from the harmonic phonons' own distribution of displacements, with zero-point motion and without modes under 0.3 THz. The measure is the rms of the force that the harmonic constants miss, over the rms of the whole force. The test's supercell is smaller than the phonons', and has harmonic constants of its own. Perturbation theory is taken here to be rough where that passes 0.4.

| T (K) | All atoms | Mg | Ga | Ge |
| --- | --- | --- | --- | --- |
| 100 | 0.119 | 0.158 | 0.148 | 0.116 |
| 300 | 0.170 | 0.242 | 0.215 | 0.164 |
| 600 | 0.234 | 0.355 | 0.288 | 0.226 |

### Third-order force constants

Each atom of the primitive cell was moved by ±0.03 Å along each axis, together with each atom within 6.42 Å of it, in a supercell of 276 atoms. That took 40,356 supercells. From the force F on a third atom, Φ = −[F(+,+) − F(+,−) − F(−,+) + F(−,−)]/(4h²), where h is the step. The constants were kept for the 29,621 ordered sets of three atoms, the first in the primitive cell, that all lie within that range of one another. They should not depend on the order of the three, and averaging over the orders changed them by 0.65%. They should also sum to zero over any one atom, since moving the whole crystal costs nothing. The cut-off breaks that rule slightly, and restoring it changed them by 0.67%.

### Widths

A mode decays into two others, or merges with one, at a rate given by the golden rule, and its width is that rate over 2π. The sum runs over a mesh of 432 wave vectors, of which 49 are distinct, with tetrahedra for the conservation of energy. Natural isotopes add a width that doesn't depend on temperature. Widths here are full widths in THz, and a lifetime is τ = 1/(2π × width). These are the optical modes at Γ. The rule fails for a mode that is wider than its frequency, and overstates the isotopes' width in a flat branch. Modes within 0.005 THz, as those are that symmetry makes equal, share their mean width.

| Mode | THz | Width at 100 K | 300 K | 600 K | From isotopes | Lifetime at 300 K (ps) |
| --- | --- | --- | --- | --- | --- | --- |
| 4 | 0.76 | 0.0002 | 0.0009 | 0.0020 | 0.0000 | 171 |
| 5 | 0.76 | 0.0002 | 0.0009 | 0.0020 | 0.0000 | 171 |
| 6 | 0.78 | 0.0001 | 0.0003 | 0.0007 | 0.0000 | 507 |
| 7 | 0.78 | 0.0001 | 0.0003 | 0.0007 | 0.0000 | 507 |
| 8 | 1.29 | 0.0003 | 0.0013 | 0.0027 | 0.0000 | 122 |
| 9 | 1.29 | 0.0003 | 0.0013 | 0.0027 | 0.0000 | 122 |
| 10 | 1.35 | 0.0004 | 0.0019 | 0.0040 | 0.0000 | 83.5 |
| 11 | 1.35 | 0.0004 | 0.0019 | 0.0040 | 0.0000 | 83.5 |
| 12 | 1.45 | 0.0005 | 0.0022 | 0.0046 | 0.0001 | 70.3 |
| 13 | 1.49 | 0.0002 | 0.0013 | 0.0028 | 0.0001 | 116 |
| 14 | 1.60 | 0.0003 | 0.0017 | 0.0035 | 0.0001 | 90.5 |
| 15 | 1.60 | 0.0003 | 0.0017 | 0.0035 | 0.0001 | 90.5 |
| 16 | 1.70 | 0.0003 | 0.0017 | 0.0036 | 0.0001 | 87.7 |
| 17 | 1.70 | 0.0003 | 0.0017 | 0.0036 | 0.0001 | 87.7 |
| 18 | 1.77 | 0.0004 | 0.0019 | 0.0041 | 0.0002 | 75.5 |
| 19 | 1.77 | 0.0004 | 0.0019 | 0.0041 | 0.0002 | 75.5 |
| 20 | 1.83 | 0.0004 | 0.0021 | 0.0046 | 0.0002 | 67.1 |
| 21 | 1.83 | 0.0004 | 0.0021 | 0.0046 | 0.0002 | 67.1 |
| 22 | 1.84 | 0.0004 | 0.0021 | 0.0046 | 0.0002 | 66.9 |
| 23 | 1.84 | 0.0004 | 0.0021 | 0.0046 | 0.0002 | 66.9 |
| 24 | 2.17 | 0.0102 | 0.0488 | 0.1028 | 0.0005 | 3.23 |
| 25 | 2.17 | 0.0102 | 0.0488 | 0.1028 | 0.0005 | 3.23 |
| 26 | 2.86 | 0.0016 | 0.0070 | 0.0148 | 0.0016 | 18.5 |
| 27 | 2.88 | 0.0024 | 0.0099 | 0.0205 | 0.0013 | 14.2 |
| 28 | 4.07 | 0.0056 | 0.0207 | 0.0424 | 0.0008 | 7.41 |
| 29 | 4.12 | 0.0156 | 0.0487 | 0.0980 | 0.0009 | 3.21 |
| 30 | 4.90 | 0.1485 | 0.4149 | 0.8244 | 0.0013 | 0.382 |
| 31 | 5.10 | 0.0137 | 0.0519 | 0.1066 | 0.0022 | 2.94 |
| 32 | 5.66 | 0.0323 | 0.1003 | 0.2020 | 0.0028 | 1.54 |
| 33 | 5.93 | 0.0412 | 0.1603 | 0.3298 | 0.0033 | 0.973 |
| 34 | 6.22 | 0.0337 | 0.1074 | 0.2168 | 0.0005 | 1.47 |
| 35 | 6.22 | 0.0337 | 0.1074 | 0.2168 | 0.0005 | 1.47 |
| 36 | 6.40 | 0.0088 | 0.0277 | 0.0557 | 0.0023 | 5.31 |
| 37 | 6.85 | 0.0369 | 0.1235 | 0.2505 | 0.0032 | 1.26 |
| 38 | 7.25 | 0.0357 | 0.0914 | 0.1796 | 0.0130 | 1.53 |
| 39 | 7.25 | 0.0357 | 0.0914 | 0.1796 | 0.0130 | 1.53 |
| 40 | 7.44 | 0.0081 | 0.0209 | 0.0410 | 0.0039 | 6.43 |
| 41 | 7.48 | 0.0081 | 0.0204 | 0.0401 | 0.0057 | 6.10 |
| 42 | 7.94 | 0.0216 | 0.0537 | 0.1052 | 0.0035 | 2.78 |
| 43 | 7.95 | 0.0901 | 0.2257 | 0.4424 | 0.0060 | 0.687 |
| 44 | 7.95 | 0.0901 | 0.2257 | 0.4424 | 0.0060 | 0.687 |
| 45 | 8.01 | 0.0108 | 0.0267 | 0.0523 | 0.0054 | 4.95 |
| 46 | 8.34 | 0.0362 | 0.0888 | 0.1736 | 0.0209 | 1.45 |
| 47 | 8.47 | 0.0146 | 0.0354 | 0.0691 | 0.0361 | 2.23 |
| 48 | 8.48 | 0.0184 | 0.0447 | 0.0872 | 0.0170 | 2.58 |
| 49 | 8.48 | 0.0184 | 0.0447 | 0.0872 | 0.0170 | 2.58 |
| 50 | 8.48 | 0.0184 | 0.0447 | 0.0872 | 0.0170 | 2.58 |
| 51 | 8.48 | 0.0184 | 0.0447 | 0.0872 | 0.0170 | 2.58 |
| 52 | 8.50 | 0.0179 | 0.0435 | 0.0849 | 0.0228 | 2.40 |
| 53 | 8.50 | 0.0179 | 0.0435 | 0.0849 | 0.0228 | 2.40 |
| 54 | 8.53 | 0.0190 | 0.0461 | 0.0899 | 0.0182 | 2.47 |
| 55 | 8.53 | 0.0190 | 0.0461 | 0.0899 | 0.0182 | 2.47 |
| 56 | 8.56 | 0.0199 | 0.0480 | 0.0937 | 0.0121 | 2.65 |
| 57 | 8.56 | 0.0199 | 0.0480 | 0.0937 | 0.0121 | 2.65 |
| 58 | 8.62 | 0.0197 | 0.0473 | 0.0922 | 0.0089 | 2.83 |
| 59 | 8.62 | 0.0197 | 0.0473 | 0.0922 | 0.0089 | 2.83 |
| 60 | 8.68 | 0.0217 | 0.0523 | 0.1019 | 0.0087 | 2.61 |
| 61 | 8.71 | 0.0211 | 0.0504 | 0.0982 | 0.0047 | 2.88 |
| 62 | 8.71 | 0.0211 | 0.0504 | 0.0982 | 0.0047 | 2.88 |
| 63 | 8.79 | 0.0229 | 0.0545 | 0.1062 | 0.0053 | 2.66 |
| 64 | 8.82 | 0.0202 | 0.0479 | 0.0931 | 0.0024 | 3.17 |
| 65 | 8.82 | 0.0202 | 0.0479 | 0.0931 | 0.0024 | 3.17 |
| 66 | 8.90 | 0.0224 | 0.0530 | 0.1030 | 0.0003 | 2.99 |
| 67 | 8.90 | 0.0224 | 0.0530 | 0.1030 | 0.0003 | 2.99 |
| 68 | 8.92 | 0.0277 | 0.0657 | 0.1279 | 0.0017 | 2.36 |
| 69 | 8.98 | 0.0290 | 0.0685 | 0.1331 | 0.0000 | 2.32 |

Over the whole mesh at 300 K, with the branches numbered by frequency and the means weighted by heat capacity:

| Branch | Mean THz | Heat capacity (kJ/(m³ K)) | Mean speed (km/s) | Mean width (THz) | Particle conductivity (mW/(m K)) |
| --- | --- | --- | --- | --- | --- |
| 1 | 1.64 | 26.8 | 1.583 | 0.0141 | 1350.7 |
| 2 | 1.82 | 26.7 | 1.058 | 0.0154 | 1152.3 |
| 3 | 1.96 | 26.7 | 1.077 | 0.0198 | 1115.6 |
| 4 | 2.00 | 26.7 | 1.057 | 0.0171 | 844.8 |
| 5 | 2.08 | 26.7 | 1.113 | 0.0140 | 688.4 |
| 6 | 2.14 | 26.7 | 1.279 | 0.0119 | 1110.9 |
| 7 | 2.23 | 26.7 | 1.075 | 0.0160 | 662.2 |
| 8 | 2.29 | 26.7 | 1.169 | 0.0133 | 465.4 |
| 9 | 2.36 | 26.7 | 1.097 | 0.0159 | 625.2 |
| 10 | 2.43 | 26.6 | 1.139 | 0.0140 | 361.1 |
| 11 | 2.49 | 26.6 | 1.143 | 0.0142 | 326.4 |
| 12 | 2.55 | 26.6 | 1.195 | 0.0137 | 369.2 |
| 13 | 2.60 | 26.6 | 1.258 | 0.0141 | 377.8 |
| 14 | 2.64 | 26.6 | 1.207 | 0.0124 | 332.8 |
| 15 | 2.68 | 26.6 | 1.245 | 0.0112 | 263.4 |
| 16 | 2.72 | 26.6 | 1.269 | 0.0140 | 318.2 |
| 17 | 2.76 | 26.5 | 1.422 | 0.0141 | 388.1 |
| 18 | 2.84 | 26.5 | 1.401 | 0.0162 | 312.3 |
| 19 | 2.94 | 26.5 | 1.452 | 0.0164 | 398.8 |
| 20 | 3.04 | 26.5 | 1.446 | 0.0174 | 468.8 |
| 21 | 3.15 | 26.4 | 1.244 | 0.0180 | 300.0 |
| 22 | 3.25 | 26.4 | 1.168 | 0.0166 | 357.8 |
| 23 | 3.33 | 26.3 | 1.089 | 0.0122 | 384.9 |
| 24 | 3.91 | 26.1 | 1.509 | 0.0863 | 331.1 |
| 25 | 4.18 | 26.0 | 2.203 | 0.0821 | 252.5 |
| 26 | 4.42 | 25.8 | 2.108 | 0.0559 | 230.5 |
| 27 | 4.62 | 25.8 | 2.144 | 0.0559 | 194.7 |
| 28 | 4.82 | 25.7 | 1.944 | 0.0632 | 145.9 |
| 29 | 5.00 | 25.6 | 1.699 | 0.0709 | 92.8 |
| 30 | 5.17 | 25.5 | 1.614 | 0.0980 | 61.3 |
| 31 | 5.33 | 25.4 | 1.362 | 0.0873 | 40.5 |
| 32 | 5.50 | 25.3 | 1.186 | 0.0891 | 28.8 |
| 33 | 5.67 | 25.2 | 1.043 | 0.0993 | 20.3 |
| 34 | 5.80 | 25.1 | 1.064 | 0.0948 | 21.7 |
| 35 | 5.95 | 25.0 | 1.106 | 0.1093 | 28.3 |
| 36 | 6.11 | 24.9 | 1.225 | 0.1549 | 38.6 |
| 37 | 6.46 | 24.7 | 0.982 | 0.0793 | 43.2 |
| 38 | 6.68 | 24.6 | 1.033 | 0.0371 | 51.3 |
| 39 | 6.80 | 24.5 | 0.909 | 0.0413 | 49.0 |
| 40 | 6.93 | 24.4 | 0.846 | 0.0504 | 28.9 |
| 41 | 7.06 | 24.3 | 0.856 | 0.0596 | 26.4 |
| 42 | 7.18 | 24.2 | 0.936 | 0.0472 | 41.4 |
| 43 | 7.32 | 24.1 | 1.119 | 0.0418 | 74.8 |
| 44 | 7.44 | 24.0 | 1.149 | 0.0568 | 99.1 |
| 45 | 7.53 | 23.9 | 1.311 | 0.0510 | 134.5 |
| 46 | 7.60 | 23.9 | 1.369 | 0.0585 | 141.6 |
| 47 | 7.69 | 23.8 | 1.328 | 0.0623 | 102.0 |
| 48 | 7.92 | 23.6 | 0.558 | 0.0971 | 6.7 |
| 49 | 7.98 | 23.6 | 0.441 | 0.1423 | 5.5 |
| 50 | 8.07 | 23.5 | 0.256 | 0.0874 | 1.6 |
| 51 | 8.10 | 23.5 | 0.299 | 0.0910 | 2.0 |
| 52 | 8.11 | 23.5 | 0.284 | 0.0954 | 1.8 |
| 53 | 8.14 | 23.5 | 0.318 | 0.0935 | 2.4 |
| 54 | 8.16 | 23.5 | 0.240 | 0.0870 | 1.3 |
| 55 | 8.19 | 23.4 | 0.348 | 0.0871 | 3.3 |
| 56 | 8.22 | 23.4 | 0.316 | 0.0921 | 2.0 |
| 57 | 8.24 | 23.4 | 0.281 | 0.0823 | 2.0 |
| 58 | 8.27 | 23.4 | 0.307 | 0.0776 | 2.2 |
| 59 | 8.29 | 23.3 | 0.301 | 0.0853 | 2.1 |
| 60 | 8.32 | 23.3 | 0.306 | 0.0972 | 2.1 |
| 61 | 8.36 | 23.3 | 0.324 | 0.0919 | 2.1 |
| 62 | 8.38 | 23.3 | 0.325 | 0.0861 | 2.4 |
| 63 | 8.41 | 23.3 | 0.325 | 0.0926 | 2.0 |
| 64 | 8.44 | 23.2 | 0.315 | 0.1085 | 2.3 |
| 65 | 8.47 | 23.2 | 0.292 | 0.0990 | 1.7 |
| 66 | 8.50 | 23.2 | 0.313 | 0.1150 | 2.2 |
| 67 | 8.53 | 23.2 | 0.308 | 0.1016 | 2.1 |
| 68 | 8.57 | 23.1 | 0.343 | 0.1072 | 2.3 |
| 69 | 8.66 | 23.1 | 0.386 | 0.2343 | 1.8 |

The heat capacity comes to 1.72 MJ/(m³ K), and the last column to 15.3 W/(m K). The mean mode moves at 1.00 km/s and has a width of 0.061 THz, against a mean spacing between branches of 8.97/69 = 0.13 THz. Weighted by the particle conductivity, the median speed is 2.57 km/s, the median lifetime 42 ps and the median mean free path 95 nm.

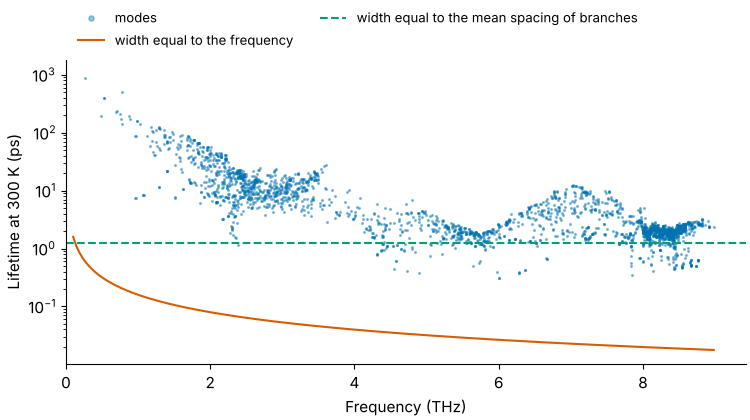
The lifetimes at 300 K of 2,500 modes of F1, picked at random from the mesh's distinct wave vectors. Modes below the dashed line overlap their neighbours, as do some above it where branches crowd. Below the solid line a mode would hardly oscillate, and none of those drawn lies there.

### The conductivity

Conductivities are in W/(m K). x, y and z are the Cartesian axes in which the conventional cell's unit vectors are a = (−0.500, 0.866, 0.000), b = (1.000, 0.000, 0.000), c = (0.000, 0.000, −1.000).

| T (K) | xx | yy | zz | yz | xz | xy | Mean as particles | Mean between branches | Mean in total | Width ÷ frequency, capped at 100%, mean by heat capacity |
| --- | --- | --- | --- | --- | --- | --- | --- | --- | --- | --- |
| 50 | 120.082 | 120.082 | 111.603 | 0.000 | 0.000 | 0.000 | 117.208 | 0.048 | 117.256 | 0.1% |
| 100 | 56.402 | 56.402 | 37.342 | 0.000 | 0.000 | 0.000 | 49.866 | 0.183 | 50.049 | 0.2% |
| 150 | 36.357 | 36.357 | 21.960 | 0.000 | 0.000 | 0.000 | 31.262 | 0.296 | 31.558 | 0.4% |
| 200 | 27.166 | 27.166 | 15.874 | 0.000 | 0.000 | 0.000 | 23.030 | 0.372 | 23.402 | 0.5% |
| 300 | 18.358 | 18.358 | 10.579 | 0.000 | 0.000 | 0.000 | 15.308 | 0.457 | 15.765 | 0.8% |
| 400 | 14.000 | 14.000 | 8.128 | 0.000 | 0.000 | 0.000 | 11.545 | 0.498 | 12.043 | 1.1% |
| 500 | 11.370 | 11.370 | 6.687 | 0.000 | 0.000 | 0.000 | 9.290 | 0.518 | 9.809 | 1.4% |
| 600 | 9.601 | 9.601 | 5.730 | 0.000 | 0.000 | 0.000 | 7.781 | 0.529 | 8.311 | 1.7% |
| 750 | 7.814 | 7.814 | 4.767 | 0.000 | 0.000 | 0.000 | 6.263 | 0.536 | 6.799 | 2.1% |
| 900 | 6.610 | 6.610 | 4.118 | 0.000 | 0.000 | 0.000 | 5.243 | 0.537 | 5.780 | 2.5% |

At 300 K the principal values are 10.6, 18.4 and 18.4, and the terms between branches give 3% of the mean. From 300 to 600 K the mean goes as T to the power −0.92, where particles with a classical heat capacity would give −1. The value at 50 K hangs on few modes, and is the least sure.

With the heat capacity C, the mean conductivity gives the diffusivity κ/C, which sets how fast a change of temperature spreads, and the effusivity √(κC), which sets how much heat a surface takes up.

| T (K) | κ (W/(m K)) | C (MJ/(m³ K)) | Diffusivity (mm²/s) | Effusivity (W √s/(m² K)) |
| --- | --- | --- | --- | --- |
| 100 | 50.0 | 1.07 | 46.8 | 7310 |
| 300 | 15.8 | 1.72 | 9.15 | 5210 |
| 600 | 8.31 | 1.83 | 4.55 | 3890 |

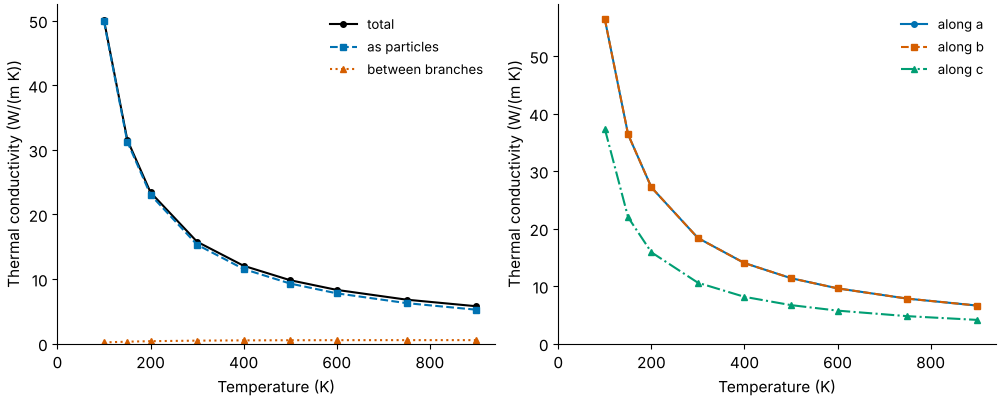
The lattice's thermal conductivity of F1, from the first run (on a mesh, with Lorentzian lines), as the mean over directions with its two parts (left), and in total along the conventional cell's axes (right).

### Which phonons carry it

| Frequency (THz) | Particle conductivity at 300 K (mW/(m K)) |
| --- | --- |
| 0.00 to 0.45 | 623.1 |
| 0.45 to 0.90 | 1880.1 |
| 0.90 to 1.35 | 1996.8 |
| 1.35 to 1.80 | 2637.0 |
| 1.80 to 2.25 | 2693.5 |
| 2.25 to 2.69 | 1702.7 |
| 2.69 to 3.14 | 1266.2 |
| 3.14 to 3.59 | 738.6 |
| 3.59 to 4.04 | 250.3 |
| 4.04 to 4.49 | 143.4 |
| 4.49 to 4.94 | 182.8 |
| 4.94 to 5.39 | 172.5 |
| 5.39 to 5.84 | 88.0 |
| 5.84 to 6.29 | 79.4 |
| 6.29 to 6.74 | 126.8 |
| 6.74 to 7.19 | 288.0 |
| 7.19 to 7.64 | 316.7 |
| 7.64 to 8.08 | 78.7 |
| 8.08 to 8.53 | 32.1 |
| 8.53 to 8.98 | 11.2 |

| Mean free path up to (nm) | Share of the particle conductivity |
| --- | --- |
| 1.9 | 0.6% |
| 3.9 | 1.9% |
| 7.7 | 5.6% |
| 15 | 13.7% |
| 31 | 27.9% |
| 62 | 42.3% |
| 124 | 56.9% |
| 247 | 72.3% |
| 495 | 80.6% |
| 990 | 92.9% |
| 1982 | 95.9% |

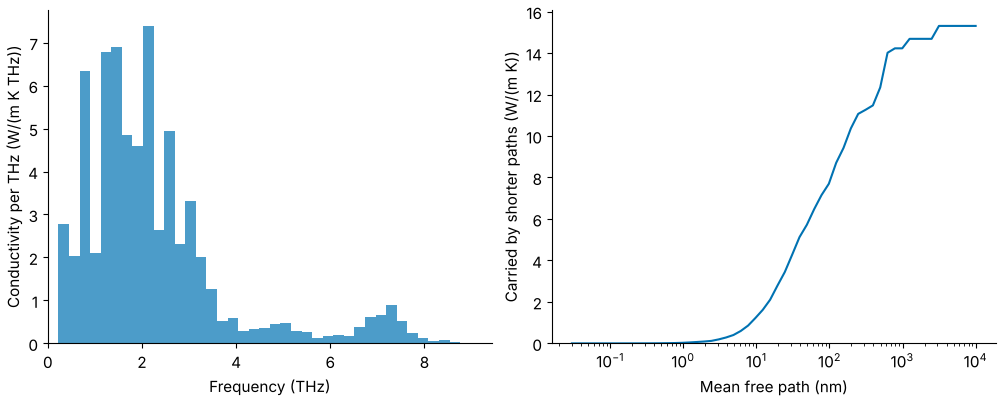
Which phonons of F1 carry the particle part of the conductivity at 300 K, by frequency (left) and accumulated over mean free path (right). Half of it comes from under 1.9 THz, and half from paths shorter than 95 nm.

Walls a distance L apart add a rate of about v/L to each mode. This is the mean conductivity with them, taking the terms between branches as unchanged, beside that of an isotopically pure crystal.

| T (K) | Large crystal | L = 10 nm | L = 30 nm | L = 100 nm | L = 1,000 nm | No isotopes |
| --- | --- | --- | --- | --- | --- | --- |
| 100 | 50.0 | 3.08 | 6.68 | 13.3 | 30.9 | 66.7 |
| 300 | 15.8 | 3.16 | 5.37 | 8.35 | 13.4 | 17.3 |
| 600 | 8.31 | 2.62 | 3.96 | 5.51 | 7.60 | 8.71 |

### Convergence

At 300 K, as means over directions in W/(m K):

| Run | Wave vectors | Range of the constants (Å) | As particles | Between branches | Total |
| --- | --- | --- | --- | --- | --- |
| Main | 432 | 6.42 | 15.308 | 0.457 | 15.765 |
| Coarser mesh | 243 | 6.42 | 14.776 | 0.541 | 15.317 |
| Coarser mesh and shorter range | 243 | 5.39 | 14.713 | 0.541 | 15.254 |

The bar below also uses the test against r²SCAN+rVV10 that was made for the thermal expansion, in which the potential's harmonic forces were 1.03 times DFT's, and its anharmonic ones 0.98 times.

The runs' differences give an error bar on the mean at 300 K. Where the finer mesh gives more, what a mesh misses is taken to go as its spacing. The particle part goes as the harmonic constants to the power 3.5, over the square of the cubic ones, and the coherence roughly as the root of the harmonic ones. Scaling each set to match DFT's forces gives the last two rows.

| Source | Arithmetic | Change (W/(m K)) |
| --- | --- | --- |
| Mesh, carried on to an endless one | (15.765 − 15.317)/(∛(432/243) − 1) | 2.119 |
| Range of the constants | 15.254 − 15.317 | −0.063 |
| The potential against DFT, in the particle part | 15.308 × (0.98²/1.03^3.5 − 1) | −2.051 |
| The potential against DFT, in the coherence | 0.457 × (1/√1.03 − 1) | −0.007 |

The root of the sum of their squares is 2.950 W/(m K).

A finite mesh misses the longest sound waves, and relaxation times treat collisions that keep the crystal momentum as if they resisted the flow. Both tend to make the value too low, and leaving out four-phonon scattering and defects makes it too high.

## The polymorph's values

At 300 K the mean is 16 ± 3 W/(m K). That bar is the mean's alone, and covers the mesh and the range of the third-order constants, and the potential's difference from DFT. It doesn't cover the harmonic supercell's size, four-phonon scattering, the shift of frequencies with temperature or defects, which may matter more.

At 300 K F1 conducts 18.4, 18.4 and 10.6 W/(m K) along its conventional axes a, b and c. Half of its particle part comes from mean free paths under 95 nm, and grains of 30 nm would bring the mean down to 5.37 W/(m K).

This is the lattice's part alone. If it is a metal, as in the DFT that relaxed it, the electrons carry heat too and scatter the phonons, and both are left out. The values are for a perfect crystal, and assume that the phase survives at each temperature.


